# The statistical mechanics of KGdAl8O14

The nominal charges in KGdAl8O14 are K +1, Gd +3, Al +3 and O -2. This works out the orderings within each of its polymorphs, which polymorph is lowest at each temperature, and whether it would split into other compounds. These energies come from a learned interatomic potential, not from DFT, and are for static structures at zero pressure. Heights are in meV per atom above the lowest state that the search found. A structure is given by its space group, its conventional cell in Å and degrees, and one atom of each site, with its Wyckoff position and fractional coordinates. Wave vectors and meshes refer to the primitive cell that was calculated, which isn't always the one printed. An atom's neighbours are those within 1.2 times the distance of its nearest, with each distance scaled by the two atoms' covalent radii, and any within the sum of those radii.

## Exchanges

The energy in eV to exchange two atoms and relax, from the cheapest to the dearest exchange tried:
In S1, in a cell of 48 atoms: Al with K, 5.39 to 7.01; Al with Gd, 4.28 to 5.86; K with Gd, 0.16 to 0.17.
In S7, in a cell of 48 atoms: Al with K, 3.67 to 6.43; Al with Gd, 3.31 to 5.15; K with Gd, 0.71.
In S8, in a cell of 48 atoms: Al with K, 3.71 to 15.39; Al with Gd, 2.26 to 6.01; K with Gd, 3.22 to 3.28.
In S9, in a cell of 48 atoms: Al with K, 6.09 to 10.85; Al with Gd, 4.20 to 5.96; K with Gd, 0.00 to 0.04.
In S13, in a cell of 48 atoms: Al with K, 4.67 to 6.57; Al with Gd, 2.96 to 4.81; K with Gd, 0.69 to 1.18.
In S15, in a cell of 48 atoms: Al with K, 2.07 to 7.35; Al with Gd, 3.16 to 5.37; K with Gd, 0.25 to 0.36.

## Framework F1

Framework F1 was taken from state S1. In its cell of 48 atoms, K and Gd share sites, which gives 6 arrangements. With the shared sites taken as alike it has space group P63/m, and 8 symmetry operations map the cell on itself. Symmetry leaves 3 distinct ones, and all were relaxed.

At 300 K, kT = 0.02585 eV. For F1, the 3 largest terms g exp(−ΔE/kT), with ΔE in eV for the cell of 48 atoms above its lowest ordering, and g the number of arrangements that an ordering stands for:
2 × exp(−0.0000/0.02585) = 2
2 × exp(−0.1570/0.02585) = 0.004615
2 × exp(−0.1735/0.02585) = 0.002437
Z = 2.007, so F = −kT ln Z = -0.0180 eV for the cell, or -0.38 meV/atom. The mean ΔE is 0.0006 eV, so S = ln Z + ⟨ΔE⟩/kT = 0.697 + 0.022 = 0.719 k for the cell, against ln 6 = 1.792 k for a random arrangement.

At 900 K, kT = 0.07756 eV. For F1, the 3 largest terms g exp(−ΔE/kT), with ΔE in eV for the cell of 48 atoms above its lowest ordering, and g the number of arrangements that an ordering stands for:
2 × exp(−0.0000/0.07756) = 2
2 × exp(−0.1570/0.07756) = 0.2643
2 × exp(−0.1735/0.07756) = 0.2136
Z = 2.478, so F = −kT ln Z = -0.0704 eV for the cell, or -1.47 meV/atom. The mean ΔE is 0.0317 eV, so S = ln Z + ⟨ΔE⟩/kT = 0.907 + 0.409 = 1.316 k for the cell, against ln 6 = 1.792 k for a random arrangement.

For F1 against temperature: the mean energy and the free energy of the arrangements (meV/atom above the lowest state, without vibrations), their entropy and heat capacity (k per atom), the lowest ordering's share, and the Warren–Cowley parameters of nearest shared sites (K-Gd), which are negative where unlike neighbours are commoner than by chance. Where the atoms' sizes differ much, that shell can miss the longer bonds, and since the parameters are normalised by the overall composition they can then pass their usual bounds. An ordering's symmetry copies count as arrangements here. A random arrangement's entropy is 0.037 k per atom.
100 K: E 0.0, F -0.1, S 0.014, C 0.000, lowest 100%, α -0.33
200 K: E 0.0, F -0.3, S 0.014, C 0.000, lowest 100%, α -0.33
300 K: E 0.0, F -0.4, S 0.015, C 0.003, lowest 100%, α -0.33
450 K: E +0.1, F -0.6, S 0.018, C 0.010, lowest 97%, α -0.31
600 K: E +0.3, F -0.8, S 0.021, C 0.015, lowest 92%, α -0.27
750 K: E +0.5, F -1.1, S 0.025, C 0.016, lowest 86%, α -0.23
900 K: E +0.7, F -1.5, S 0.027, C 0.015, lowest 81%, α -0.19
1050 K: E +0.8, F -1.8, S 0.030, C 0.013, lowest 76%, α -0.16
1200 K: E +1.0, F -2.2, S 0.031, C 0.011, lowest 71%, α -0.12
1500 K: E +1.2, F -3.1, S 0.033, C 0.008, lowest 64%, α -0.08
1800 K: E +1.4, F -3.9, S 0.034, C 0.006, lowest 59%, α -0.05

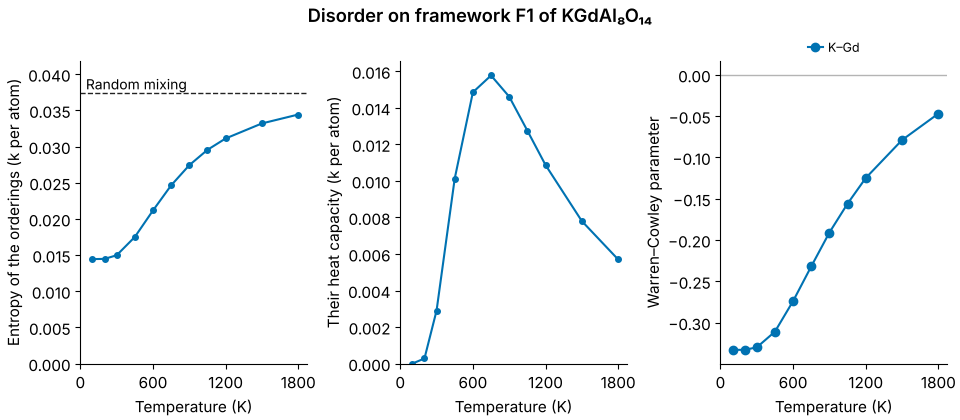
The orderings of framework F1 in equilibrium, without vibrations. Their entropy is 0.015 k per atom at 300 K and 0.027 at 900 K, against 0.037 for random mixing. A negative Warren–Cowley parameter means that unlike neighbours are commoner than by chance.

The lowest ordering of F1:
P21/m; a 4.841, b 12.935, c 8.379, α 90.0, β 90.1, γ 90.0
K 2e 0.492 0.250 0.835
Gd 2e 0.006 0.250 0.323
Al 4f 0.999 0.118 0.005
Al 4f 0.492 0.004 0.165
Al 4f 0.503 0.117 0.493
Al 4f 0.006 0.008 0.668
O 2e 0.022 0.250 0.046
O 4f 0.832 0.083 0.828
O 4f 0.659 0.576 0.005
O 4f 0.657 0.576 0.333
O 2e 0.487 0.250 0.460
O 4f 0.304 0.082 0.324
O 4f 0.140 0.589 0.504
O 4f 0.178 0.587 0.816
K has 9 O at 2.72–3.14 Å; Gd has 9 O at 2.32–2.76 Å; Al has 4 or 6 O at 1.74–1.97 Å.
Volume 10.93 Å³/atom. Energy 0.0 meV/atom.

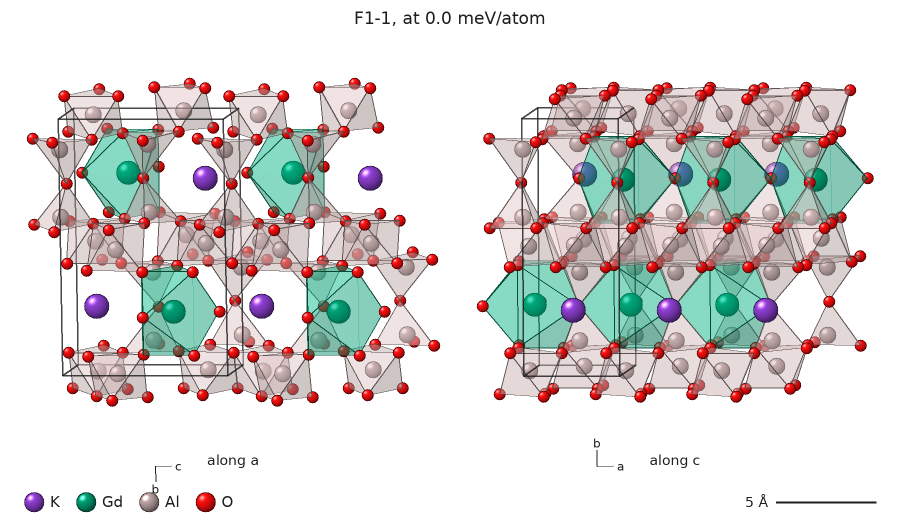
F1-1, at 0.0 meV/atom, seen along a (left) and along c (right), with its conventional cell outlined. Polyhedra are drawn round Gd and Al, and the bonds of K are left out.

The special quasirandom structure of F1, relaxed:
Pm; a 4.841, b 12.935, c 8.379, α 90.0, β 90.1, γ 90.0
K 1b 0.008 0.500 0.665
K 1a 0.993 0.000 0.336
Gd 1b 0.495 0.500 0.178
Gd 1a 0.508 0.000 0.824
Al 2c 0.997 0.367 0.008
Al 2c 0.004 0.867 0.994
Al 2c 0.494 0.258 0.833
Al 2c 0.507 0.758 0.168
Al 2c 0.502 0.368 0.496
Al 2c 0.499 0.868 0.505
Al 2c 0.008 0.254 0.335
Al 2c 0.993 0.754 0.666
O 1b 0.012 0.500 0.041
O 1a 0.986 0.000 0.961
O 2c 0.196 0.332 0.177
O 2c 0.360 0.839 0.997
O 2c 0.322 0.837 0.685
O 2c 0.679 0.337 0.316
O 2c 0.641 0.339 0.005
O 2c 0.805 0.832 0.825
O 1b 0.478 0.500 0.455
O 1a 0.523 0.000 0.547
O 2c 0.669 0.333 0.673
O 2c 0.841 0.826 0.496
O 2c 0.843 0.825 0.168
O 2c 0.158 0.326 0.833
O 2c 0.160 0.326 0.506
O 2c 0.332 0.833 0.329
K has 9 O at 2.72–3.14 Å; Gd has 9 O at 2.32–2.78 Å; Al has 4 or 6 O at 1.74–1.97 Å.
Volume 10.93 Å³/atom. Energy 0.0 meV/atom.

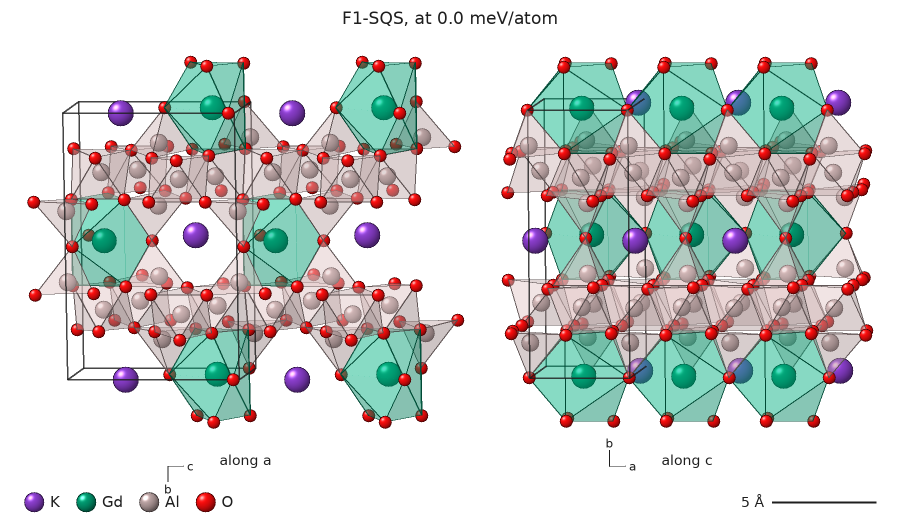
F1-SQS, at 0.0 meV/atom, seen along a (left) and along c (right), with its conventional cell outlined. Polyhedra are drawn round Gd and Al, and the bonds of K are left out.

## Framework F2

Framework F2 was taken from state S9. In its cell of 48 atoms, K and Gd share sites, which gives 6 arrangements. With the shared sites taken as alike it has space group P-6c2, and 8 symmetry operations map the cell on itself. Symmetry leaves 2 distinct ones, and all were relaxed.

At 300 K, kT = 0.02585 eV. For F2, the 2 largest terms g exp(−ΔE/kT), with ΔE in eV for the cell of 48 atoms above its lowest ordering, and g the number of arrangements that an ordering stands for:
4 × exp(−0.0000/0.02585) = 4
2 × exp(−0.0381/0.02585) = 0.4588
Z = 4.459, so F = −kT ln Z = -0.0386 eV for the cell, or -0.81 meV/atom. The mean ΔE is 0.0039 eV, so S = ln Z + ⟨ΔE⟩/kT = 1.495 + 0.151 = 1.646 k for the cell, against ln 6 = 1.792 k for a random arrangement.

At 900 K, kT = 0.07756 eV. For F2, the 2 largest terms g exp(−ΔE/kT), with ΔE in eV for the cell of 48 atoms above its lowest ordering, and g the number of arrangements that an ordering stands for:
4 × exp(−0.0000/0.07756) = 4
2 × exp(−0.0381/0.07756) = 1.224
Z = 5.224, so F = −kT ln Z = -0.1282 eV for the cell, or -2.67 meV/atom. The mean ΔE is 0.0089 eV, so S = ln Z + ⟨ΔE⟩/kT = 1.653 + 0.115 = 1.768 k for the cell, against ln 6 = 1.792 k for a random arrangement.

For F2 against temperature: the mean energy and the free energy of the arrangements (meV/atom above the lowest state, without vibrations), their entropy and heat capacity (k per atom), the lowest ordering's share, and the Warren–Cowley parameters of nearest shared sites (K-Gd), which are negative where unlike neighbours are commoner than by chance. Where the atoms' sizes differ much, that shell can miss the longer bonds, and since the parameters are normalised by the overall composition they can then pass their usual bounds. An ordering's symmetry copies count as arrangements here. A random arrangement's entropy is 0.037 k per atom.
100 K: E +7.3, F +7.1, S 0.030, C 0.002, lowest 99%, α -0.33
200 K: E +7.4, F +6.8, S 0.032, C 0.005, lowest 95%, α -0.26
300 K: E +7.4, F +6.5, S 0.034, C 0.004, lowest 90%, α -0.20
450 K: E +7.4, F +6.1, S 0.036, C 0.003, lowest 84%, α -0.12
600 K: E +7.5, F +5.6, S 0.036, C 0.002, lowest 81%, α -0.08
750 K: E +7.5, F +5.1, S 0.037, C 0.001, lowest 78%, α -0.04
900 K: E +7.5, F +4.6, S 0.037, C 0.001, lowest 77%, α -0.02
1050 K: E +7.5, F +4.2, S 0.037, C 0.001, lowest 75%, α 0.00
1200 K: E +7.5, F +3.7, S 0.037, C 0.001, lowest 74%, α 0.01
1500 K: E +7.5, F +2.7, S 0.037, C 0.000, lowest 73%, α 0.03
1800 K: E +7.5, F +1.8, S 0.037, C 0.000, lowest 72%, α 0.04

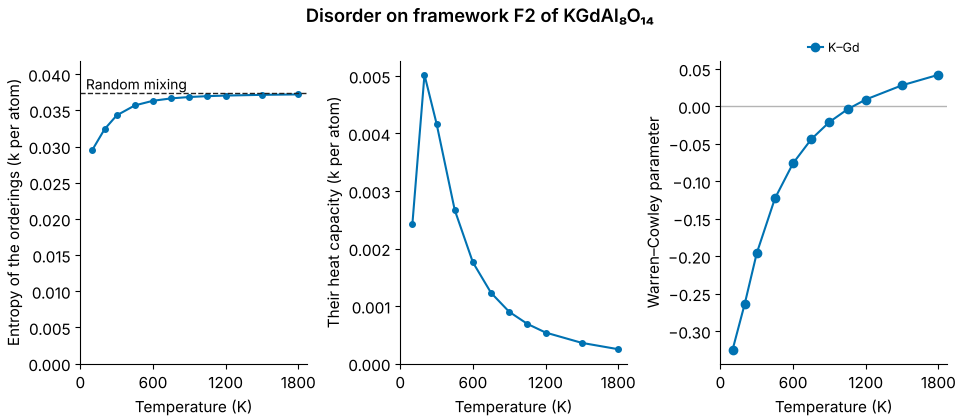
The orderings of framework F2 in equilibrium, without vibrations. Their entropy is 0.034 k per atom at 300 K and 0.037 at 900 K, against 0.037 for random mixing. A negative Warren–Cowley parameter means that unlike neighbours are commoner than by chance.

The lowest ordering of F2:
C2; a 26.407, b 8.378, c 4.831, α 90.0, β 100.4, γ 90.0
K 4c 0.625 0.844 0.626
Gd 4c 0.625 0.331 0.111
Al 4c 0.691 0.010 0.183
Al 4c 0.941 0.007 0.441
Al 4c 0.809 0.000 0.303
Al 4c 0.751 0.171 0.760
Al 2a 0.000 0.841 0.000
Al 4c 0.750 0.837 0.741
Al 2a 0.000 0.179 0.000
Al 4c 0.940 0.508 0.941
Al 2b 0.000 0.342 0.500
Al 2b 0.000 0.672 0.500
O 4c 0.624 0.473 0.659
O 4c 0.713 0.002 0.862
O 4c 0.960 0.833 0.279
O 4c 0.957 0.689 0.786
O 4c 0.712 0.837 0.373
O 4c 0.710 0.678 0.874
O 4c 0.955 0.002 0.813
O 4c 0.797 0.000 0.648
O 4c 0.791 0.682 0.609
O 4c 0.794 0.824 0.098
O 4c 0.626 0.050 0.101
O 4c 0.958 0.334 0.785
O 4c 0.962 0.178 0.289
O 4c 0.962 0.508 0.304
K has 9 O at 2.68–3.11 Å; Gd has 8 O at 2.35–2.69 Å; Al has 4 or 6 O at 1.74–2.01 Å.
Volume 10.95 Å³/atom. Energy +7.3 meV/atom.

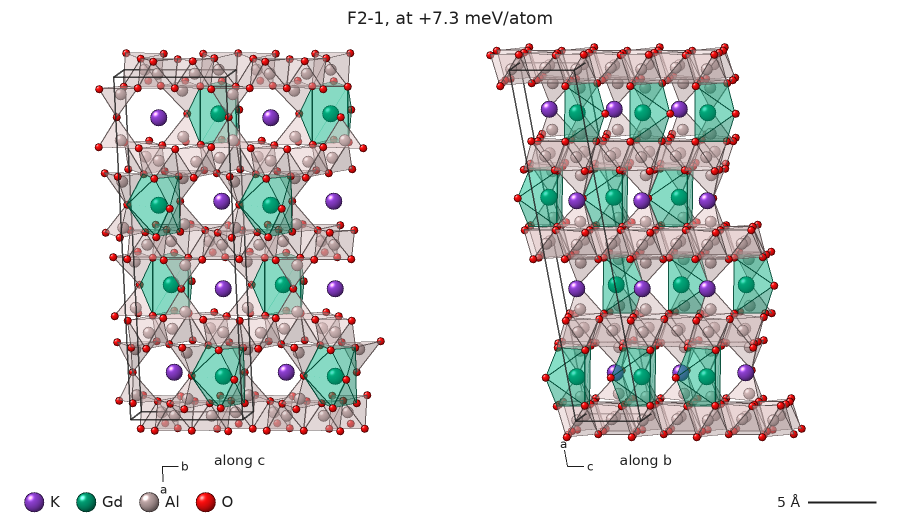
F2-1, at +7.3 meV/atom, seen along c (left) and along b (right), with its conventional cell outlined. Polyhedra are drawn round Gd and Al, and the bonds of K are left out.

The special quasirandom structure of F2, relaxed:
C2; a 26.406, b 8.378, c 4.831, α 90.0, β 100.4, γ 90.0
K 4c 0.125 0.906 0.626
Gd 4c 0.875 0.419 0.890
Al 4c 0.940 0.742 0.941
Al 4c 0.192 0.739 0.184
Al 4c 0.810 0.249 0.303
Al 2b 0.000 0.578 0.500
Al 4c 0.250 0.912 0.742
Al 2b 0.000 0.908 0.500
Al 4c 0.751 0.078 0.760
Al 4c 0.941 0.242 0.441
Al 2a 0.000 0.071 0.000
Al 2a 0.000 0.409 0.000
O 4c 0.876 0.277 0.340
O 4c 0.126 0.699 0.101
O 4c 0.962 0.742 0.304
O 4c 0.212 0.912 0.373
O 4c 0.210 0.072 0.874
O 4c 0.958 0.916 0.784
O 4c 0.962 0.071 0.289
O 4c 0.213 0.748 0.862
O 4c 0.791 0.567 0.609
O 4c 0.794 0.425 0.098
O 4c 0.797 0.249 0.648
O 4c 0.955 0.248 0.813
O 4c 0.960 0.417 0.278
O 4c 0.957 0.561 0.786
K has 9 O at 2.69–3.11 Å; Gd has 8 O at 2.35–2.69 Å; Al has 4 or 6 O at 1.74–2.01 Å.
Volume 10.95 Å³/atom. Energy +7.3 meV/atom.

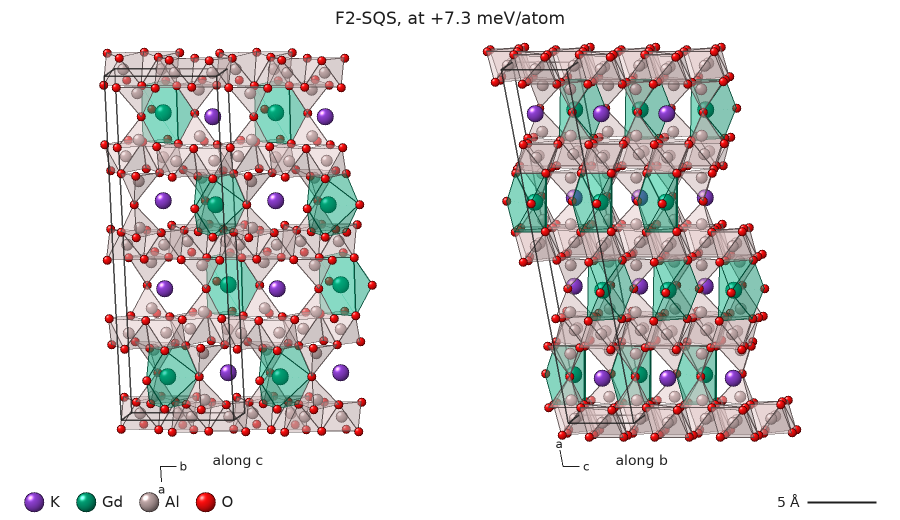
F2-SQS, at +7.3 meV/atom, seen along c (left) and along b (right), with its conventional cell outlined. Polyhedra are drawn round Gd and Al, and the bonds of K are left out.

## Framework F3

Framework F3 was taken from state S15. In its cell of 48 atoms, K and Gd share sites, which gives 6 arrangements. With the shared sites taken as alike it has space group Cm, and 2 symmetry operations map the cell on itself. Symmetry leaves 4 distinct ones, and all were relaxed.

At 300 K, kT = 0.02585 eV. For F3, the 4 largest terms g exp(−ΔE/kT), with ΔE in eV for the cell of 48 atoms above its lowest ordering, and g the number of arrangements that an ordering stands for:
1 × exp(−0.0000/0.02585) = 1
1 × exp(−0.1332/0.02585) = 0.005785
2 × exp(−0.2518/0.02585) = 0.0001179
2 × exp(−0.3587/0.02585) = 1.884e-06
Z = 1.006, so F = −kT ln Z = -0.0002 eV for the cell, or 0.00 meV/atom. The mean ΔE is 0.0008 eV, so S = ln Z + ⟨ΔE⟩/kT = 0.006 + 0.031 = 0.037 k for the cell, against ln 6 = 1.792 k for a random arrangement.

At 900 K, kT = 0.07756 eV. For F3, the 4 largest terms g exp(−ΔE/kT), with ΔE in eV for the cell of 48 atoms above its lowest ordering, and g the number of arrangements that an ordering stands for:
1 × exp(−0.0000/0.07756) = 1
1 × exp(−0.1332/0.07756) = 0.1795
2 × exp(−0.2518/0.07756) = 0.07785
2 × exp(−0.3587/0.07756) = 0.01961
Z = 1.277, so F = −kT ln Z = -0.0190 eV for the cell, or -0.40 meV/atom. The mean ΔE is 0.0396 eV, so S = ln Z + ⟨ΔE⟩/kT = 0.244 + 0.510 = 0.755 k for the cell, against ln 6 = 1.792 k for a random arrangement.

For F3 against temperature: the mean energy and the free energy of the arrangements (meV/atom above the lowest state, without vibrations), their entropy and heat capacity (k per atom), the lowest ordering's share, and the Warren–Cowley parameters of nearest shared sites (K-Gd), which are negative where unlike neighbours are commoner than by chance. Where the atoms' sizes differ much, that shell can miss the longer bonds, and since the parameters are normalised by the overall composition they can then pass their usual bounds. An ordering's symmetry copies count as arrangements here. A random arrangement's entropy is 0.037 k per atom.
100 K: E +11.5, F +11.5, S 0.000, C 0.000, lowest 100%, α 1.00
200 K: E +11.5, F +11.5, S 0.000, C 0.001, lowest 100%, α 1.00
300 K: E +11.5, F +11.4, S 0.001, C 0.003, lowest 99%, α 1.00
450 K: E +11.6, F +11.4, S 0.003, C 0.010, lowest 97%, α 0.99
600 K: E +11.7, F +11.4, S 0.007, C 0.017, lowest 91%, α 0.97
750 K: E +12.0, F +11.2, S 0.012, C 0.022, lowest 85%, α 0.92
900 K: E +12.3, F +11.1, S 0.016, C 0.023, lowest 78%, α 0.85
1050 K: E +12.6, F +10.8, S 0.019, C 0.023, lowest 72%, α 0.77
1200 K: E +12.9, F +10.6, S 0.022, C 0.022, lowest 66%, α 0.69
1500 K: E +13.4, F +9.9, S 0.027, C 0.018, lowest 57%, α 0.54
1800 K: E +13.8, F +9.2, S 0.030, C 0.014, lowest 50%, α 0.41

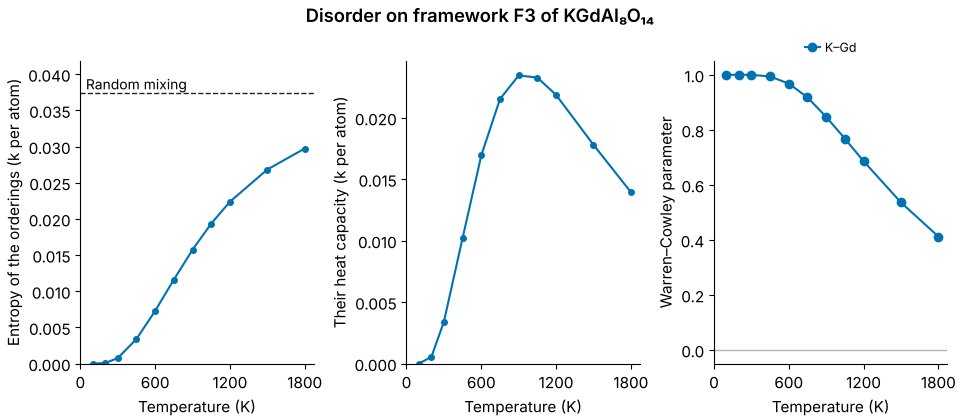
The orderings of framework F3 in equilibrium, without vibrations. Their entropy is 0.001 k per atom at 300 K and 0.016 at 900 K, against 0.037 for random mixing. A negative Warren–Cowley parameter means that unlike neighbours are commoner than by chance.

The lowest ordering of F3:
Cm; a 9.768, b 26.085, c 4.828, α 90.0, β 119.4, γ 90.0
K 4b 0.753 0.749 0.996
Gd 2a 0.387 0.000 0.635
Gd 2a 0.788 0.000 0.032
Al 4b 0.086 0.682 0.337
Al 4b 0.587 0.937 0.369
Al 4b 0.907 0.627 0.646
Al 4b 0.763 0.876 0.005
Al 4b 0.584 0.686 0.322
Al 4b 0.087 0.933 0.336
Al 4b 0.423 0.622 0.671
Al 4b 0.249 0.880 0.996
O 4b 0.585 0.752 0.335
O 2a 0.585 0.000 0.503
O 4b 0.920 0.656 0.001
O 4b 0.405 0.921 0.348
O 4b 0.589 0.943 0.010
O 4b 0.087 0.656 0.683
O 4b 0.756 0.664 0.322
O 4b 0.268 0.921 0.685
O 2a 0.089 0.000 0.325
O 4b 0.412 0.663 0.984
O 4b 0.907 0.922 0.325
O 4b 0.086 0.916 0.987
O 4b 0.587 0.658 0.658
O 4b 0.250 0.655 0.329
O 4b 0.768 0.922 0.710
K has 9 O at 2.72–2.99 Å; Gd has 8 O at 2.31–2.57 Å; Al has 4 to 6 O at 1.71–1.97 Å.
Volume 11.16 Å³/atom. Energy +11.5 meV/atom.

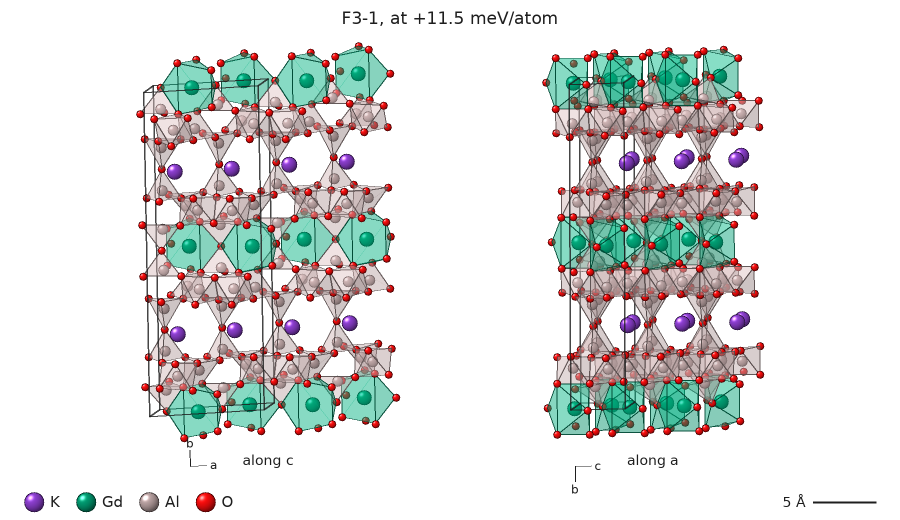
F3-1, at +11.5 meV/atom, seen along c (left) and along a (right), with its conventional cell outlined. Polyhedra are drawn round Gd and Al, and the bonds of K are left out.

The special quasirandom structure of F3, relaxed:
P1; a 4.817, b 8.441, c 13.815, α 72.4, β 80.2, γ 89.8
K 0.997 0.499 0.502
K 0.217 0.794 0.000
Gd 0.518 0.013 0.499
Gd 0.230 0.395 0.000
Al 0.575 0.402 0.368
Al 0.823 0.647 0.867
Al 0.694 0.521 0.131
Al 0.938 0.773 0.633
Al 0.123 0.292 0.255
Al 0.372 0.877 0.753
Al 0.124 0.631 0.249
Al 0.389 0.545 0.743
Al 0.059 0.902 0.369
Al 0.328 0.155 0.868
Al 0.178 0.021 0.133
Al 0.434 0.265 0.631
Al 0.626 0.792 0.253
Al 0.886 0.372 0.754
Al 0.628 0.130 0.245
Al 0.874 0.046 0.749
O 0.965 0.868 0.501
O 0.811 0.558 0.999
O 0.420 0.246 0.329
O 0.034 0.492 0.833
O 0.475 0.663 0.841
O 0.941 0.425 0.325
O 0.896 0.097 0.337
O 0.514 0.350 0.839
O 0.332 0.179 0.169
O 0.253 0.424 0.667
O 0.284 0.757 0.661
O 0.322 0.502 0.154
O 0.854 0.325 0.165
O 0.758 0.579 0.677
O 0.527 0.292 0.499
O 0.228 0.125 0.001
O 0.911 0.743 0.334
O 0.506 0.996 0.831
O 0.009 0.169 0.823
O 0.430 0.925 0.343
O 0.414 0.590 0.328
O 0.006 0.841 0.823
O 0.839 0.676 0.169
O 0.726 0.927 0.667
O 0.755 0.252 0.675
O 0.815 0.995 0.178
O 0.334 0.830 0.174
O 0.245 0.070 0.660
K has 8 or 9 O at 2.61–3.11 Å; Gd has 7 or 8 O at 2.28–2.69 Å (uncounted ones from 2.73); Al has 4 or 6 O at 1.73–2.07 Å.
Volume 10.98 Å³/atom. Energy +16.7 meV/atom.

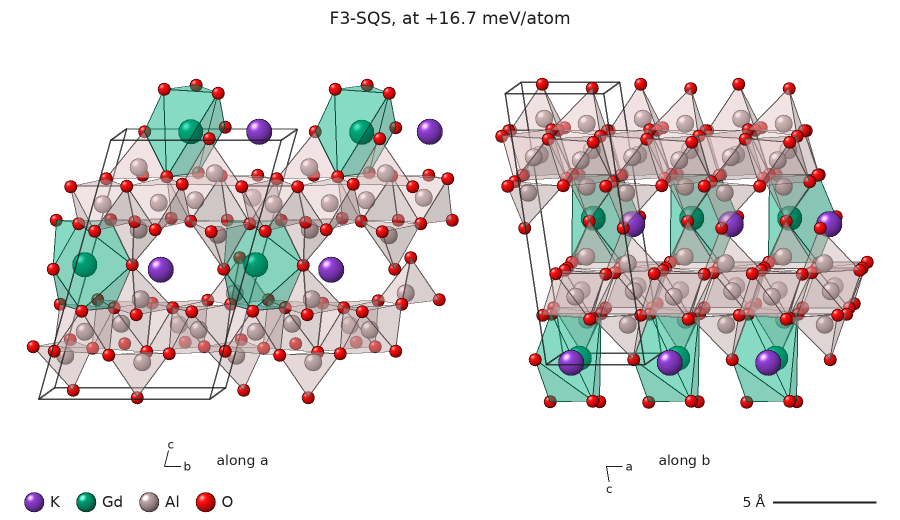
F3-SQS, at +16.7 meV/atom, seen along a (left) and along b (right), with its conventional cell outlined. Polyhedra are drawn round Gd and Al, and the bonds of K are left out.

## Competing phases

98 phases of these elements were relaxed in the same potential. They are known or predicted structures, some with an element swapped. The lowest mixture of them with the composition KGdAl8O14, by shares of the atoms, with formation energies in eV per atom:
0.2083 of GdAlO3 (Pnma), -3.6952
0.0667 of KAlO2 (Pbca), -2.9067
0.7250 of KAl11O17 (P63/mmc), -3.3888
The mixture's formation energy is -3.4205 and that of the lowest state of KGdAl8O14 is -3.3662 eV per atom, so the crystal lies 54.3 meV/atom above the mixture at 0 K, without zero-point energy. At 0 K in this potential, KGdAl8O14 is unstable against decomposition into GdAlO3, KAlO2 and KAl11O17. A competing phase that the list lacks would raise that height.

Other phases, with the space group that each started in, its formation energy in eV per atom and its height in meV per atom above that mixture's plane, which isn't unique, as the mixture has fewer phases than elements:
GdAl2 (Fd-3m) -0.560, 0
KAlO2 (P41212) -2.903, +4
GdAl3 (P63/mmc) -0.460, +5
Gd3Al5O12 (Ia-3d) -3.631, +7
Al2O3 (R-3c) -3.459, +7
KAlO2 (Pna21) -2.900, +7
KAl11O17 (R3m) -3.381, +7
GdAl3 (R-3m) -0.457, +8
GdAlO3 (Imma) -3.685, +10
GdAlO3 (R-3c) -3.685, +10
GdAl3 (P63/mmc) -0.450, +15
KAl9O14 (P21/c) -3.356, +17
GdAl2 (P6/mmm) -0.536, +25
Al2O3 (C2/m) -3.433, +33
Al2O3 (Pna21) -3.430, +36
Gd3Al11 (Immm) -0.381, +42
GdAl4 (Imma) -0.361, +46
KAlO2 (Fd-3m) -2.817, +89
Gd3AlO6 (Cmc21) -3.713, +97
GdAl5 (P6322) -0.264, +105
GdAl4 (I4/mmm) -0.286, +121
K (Fm-3m) 0.000, +133
K (R-3m) 0.001, +134
K (P63/mmc) 0.001, +134
K (Im-3m) 0.003, +136
GdAl6 (P4/nbm) -0.203, +139
Gd2Al3 (Fdd2) -0.489, +148
Gd2O3 (Ia-3) -3.774, +151
Gd2O3 (C2/m) -3.760, +164
Gd3AlO6 (R-3) -3.641, +168
Gd2O3 (P-3m1) -3.755, +170
K2Al3 (I4/mmm) 0.014, +174
Al (Fm-3m) 0.000, +178
Al (P63/mmc) 0.014, +192
KAl3 (I-4m2) 0.028, +195
KAl4 (I4/mmm) 0.033, +202
Al (P63/mmc) 0.035, +213
KGdO2 (R-3m) -2.961, +233
KGdO2 (P63/mmc) -2.953, +240
K3AlO3 (C2/m) -2.233, +274
Al (Im-3m) 0.105, +283
GdAl (Pbcm) -0.465, +287
GdAl (Cmcm) -0.456, +296
K3AlO3 (P21/c) -2.203, +305
GdAl (Cmcm) -0.443, +308
GdAl (Pm-3m) -0.438, +314
K9AlO4 (I4/mcm) -1.363, +352
Al5O8 (P63mc) -3.167, +383
K8Al2O7 (P21/c) -2.020, +394
Gd16Al13 (P-62m) -0.414, +397
K7O (P-6m2) -0.414, +410
K5AlO4 (Pbca) -1.933, +415
K13O2 (P-1) -0.443, +426
K6O (P63/m) -0.488, +434
K5AlO4 (Pmmn) -1.876, +471
Gd3AlO (Pm-3m) -1.486, +476
Gd3Al2 (P42/mnm) -0.387, +479
Gd3Al2 (P4/mbm) -0.358, +508
K9O2 (P21/m) -0.622, +515
Gd5Al3 (I4/mcm) -0.339, +556
Gd2Al (Pnma) -0.339, +604
Gd2Al (P63/mmc) -0.336, +606
Gd7O12 (R-3) -3.452, +610
K3O (P-1) -0.850, +664
K3O (P63/mcm) -0.826, +688
Gd3Al (P63/mmc) -0.246, +792
K2O (Fm-3m) -1.182, +793
K2O (Pbca) -1.182, +793
K2O (Immm) -1.182, +793
Gd3Al (Pm-3m) -0.237, +801
GdO2 (C2/m) -3.187, +1027
Gd (P63/mmc) 0.000, +1325
Gd (R-3m) 0.010, +1335
Gd (P63/mmc) 0.014, +1339
KO (Cmce) -1.216, +1679
KO (Immm) -1.215, +1680
KO (P-62m) -1.196, +1699
K2O3 (I-43d) -0.999, +2449
KO2 (Immm) -0.906, +2910
KO2 (C2/m) -0.903, +2913
KO2 (I4/mmm) -0.903, +2913
KO2 (P21/c) -0.894, +2922
KO3 (I4/mcm) -0.628, +3649
KO3 (Imm2) -0.613, +3664
KO4 (Immm) -0.486, +4067
K2O9 (P21/c) -0.427, +4226
KO8 (P1) -0.234, +4810
KO8 (Cm) -0.214, +4830
KO8 (C2) -0.200, +4844
O2 (C2/m) 0.000, +5658
O2 (P41212) 0.000, +5658

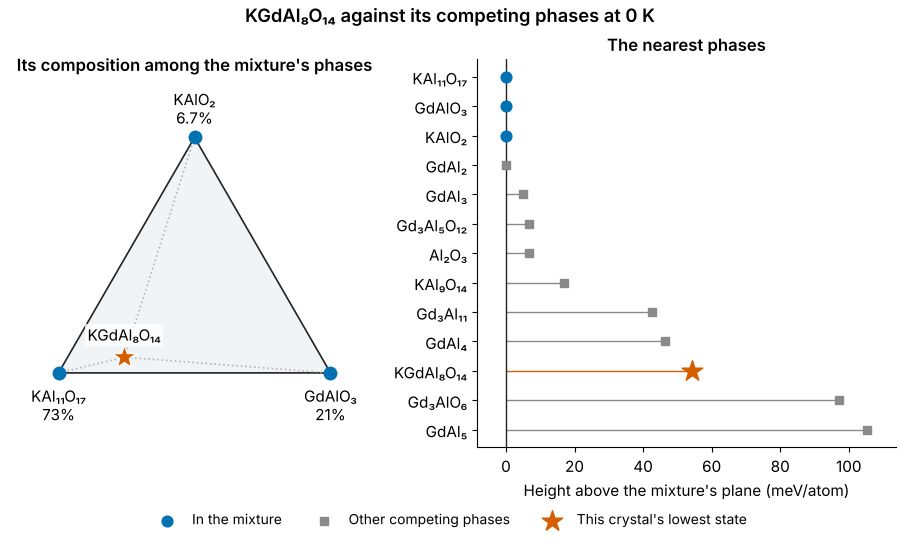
At 0 K the lowest state of KGdAl8O14 lies 54.3 meV/atom above the lowest mixture of the competing phases that were tried, which by shares of the atoms is 73% KAl11O17, 21% GdAlO3 and 6.7% KAlO2. On the right, the lowest form of each nearby phase is set against a plane through the mixture's energies. With fewer phases than elements that plane isn't unique, so the other phases' heights depend on its choice.

## The polymorphs against temperature

A polymorph is one ordered structure, or one framework with all its orderings, and states of nearly the same structure count as one. Its free energy is its static energy, with the free energy of its own orderings if it has any, plus harmonic vibrations, which for a framework are interpolated between those of up to three orderings. The symmetry copies of a framework's lowest ordering don't count as entropy in it. Polymorphs don't mix: at each temperature the crystal takes the one of lowest free energy. The harmonic estimate flatters floppy frameworks, above all when hot, and knows nothing of melting. Orderings are worked out for only a few frameworks at most, so any other polymorph has no entropy of mixing, and its free energy is an upper bound.

The polymorphs in order of free energy at 300 K, with the space group (at a tolerance of its own, so it can differ from the other tables') and the volume in Å³/atom of the lowest state, and the energy in meV per atom above the products: static, and then the free energy at 100, 300, 600 and 900 K:
F1, P21/m, 10.93: +54.3; +54.4, +53.6, +52.4, +50.9 (orderings of one framework)
S7, C2, 12.77: +60.0; +60.0, +57.0, +52.0, +47.4
S8, P-6, 10.95: +60.1; +59.6, +58.0, +55.5, +53.0
F2, C2, 10.95: +61.6; +61.6, +60.6, +58.8, +57.1 (orderings of one framework)
S13, P-1, 11.13: +63.4; +62.7, +61.2, +58.5, +56.0
F3, Cm, 11.16: +65.7; +65.6, +65.2, +64.2, +63.0 (orderings of one framework)
S21, Cm, 12.06: +69.5; +69.1, +66.8, +62.9, +59.2
S28, P1, 12.20: +71.0; +70.9, +68.1, +63.7, +59.5
S16, Cm, 9.61: +66.6; +66.9, +68.2, +70.4, +72.5
S24, Cm, 12.11: +70.0; +70.2, +68.5, +65.7, +63.1
S34, C2/m, 12.26: +72.6; +72.0, +68.5, +62.8, +57.3
S25, Cm, 12.16: +70.2; +70.4, +68.8, +66.3, +63.9
S29, P1, 12.17: +71.2; +71.2, +68.9, +65.2, +61.7
S26, Cm, 12.16: +70.3; +70.7, +69.4, +67.3, +65.4
S35, Cm, 12.18: +72.6; +72.4, +69.8, +65.5, +61.4
S48, P1, 12.17: +75.5; +75.1, +71.9, +66.6, +61.6
S58, C2, 12.16: +78.1; +77.2, +73.3, +66.9, +60.8

Would KGdAl8O14 split into other compounds? At each temperature in K, its lowest polymorph, that polymorph's free energy in meV per atom above the products', so that it splits where this is positive, and the reaction:
0 (static): S1, +54.3; 5 KGdAl8O14 → 5 GdAlO3 + 2 KAlO2 + 3 KAl11O17
100: F1, +54.4; 5 KGdAl8O14 → 5 GdAlO3 + 2 KAlO2 + 3 KAl11O17
200: F1, +54.0; 5 KGdAl8O14 → 5 GdAlO3 + 2 KAlO2 + 3 KAl11O17
300: F1, +53.6; 5 KGdAl8O14 → 2 KAlO2 + 3 KAl11O17 + 5 GdAlO3
450: F1, +53.0; 5 KGdAl8O14 → 2 KAlO2 + 3 KAl11O17 + 5 GdAlO3
600: S7, +52.0; 5 KGdAl8O14 → 2 KAlO2 + 3 KAl11O17 + 5 GdAlO3
750: S7, +49.7; 5 KGdAl8O14 → 2 KAlO2 + 3 KAl11O17 + 5 GdAlO3
900: S7, +47.4; 5 KGdAl8O14 → 2 KAlO2 + 3 KAl11O17 + 5 GdAlO3

In this potential, at 100, 200, 300, 450, 600, 750 and 900 K KGdAl8O14 is unstable, and would split into GdAlO3, KAl11O17 and KAlO2. The products are the lowest mixture of the competing phases at each temperature, as ordered harmonic solids or ideal gases at 1 bar. There are no liquids, so a temperature at which a gas appears is rough. They form no solid solutions, which flatters a hot crystal. Nothing here says how fast it would split.

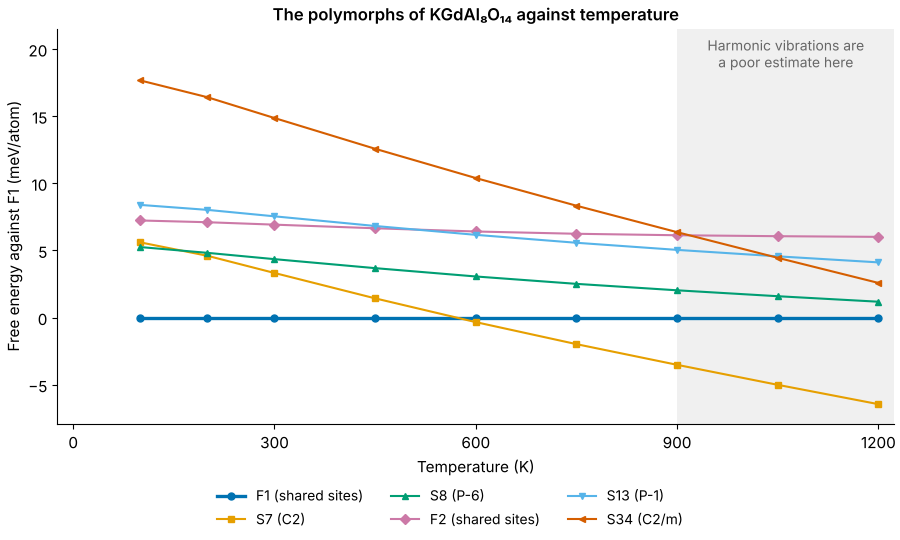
The free energies of the 6 polymorphs that come nearest to the lowest at some temperature up to 900 K, each with harmonic vibrations and any orderings of its own. The lowest is F1 from 100 to 450 K and S7 from 600 to 900 K. The next is S7 at 300 K, 3.3 meV/atom higher, and F1 at 900 K, 3.5 meV/atom higher.

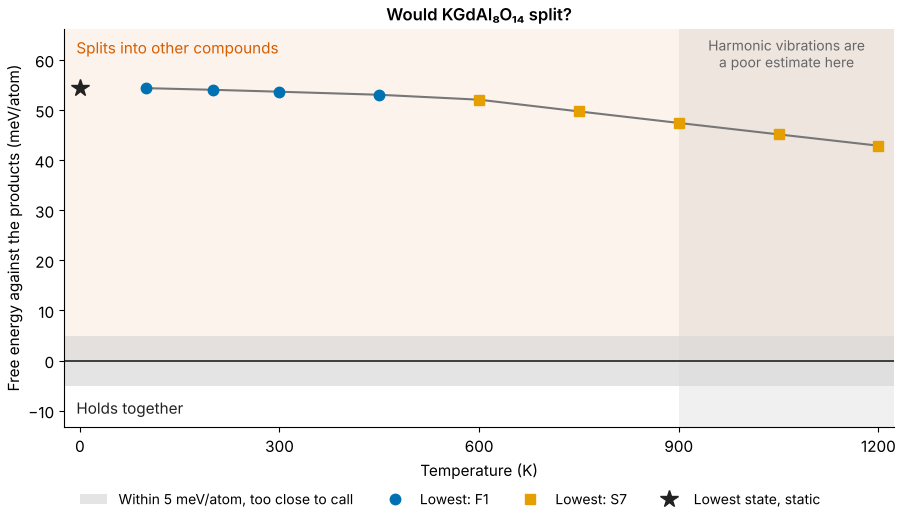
The free energy of the lowest polymorph against the lowest products at each temperature, in the learned potential with harmonic vibrations on both sides. It lies at +53.6 meV/atom at 300 K and +47.4 at 900 K. The products are GdAlO3, KAl11O17 and KAlO2 at 300 K, and the same at 900 K. They form no solid solutions, and nothing is allowed to melt.
